# Raman spectra of a single crystal: KRbTlP3O9, polymorph F1

The nominal charges in KRbTlP3O9 are K +1, Rb +1, Tl +1, P +5 and O -2.

## Ordering F1-1250 (P1)

It stands for 39% of the polymorph at 300 K. Its modes are its own, so what follows isn't averaged with other orderings.

The modes are from r²SCAN+rVV10, and the response to a field from r²SCAN, in our DFT code.

A single crystal shows a mode's Raman tensor entry by entry. With the laser polarised along i and the analyser along j, a line's area goes as the square of the entry ij, summed over a degenerate mode's partners, times (ν₀ − ν)⁴ (n + 1)/ν, as in a powder. The tensors are those calculated for the Raman spectrum, in the Cartesian axes of the relaxed cell, and are printed in its log.

The largest area is that of the mode at 1138 cm⁻¹ (A) in the geometry xx, where the squared entry is 15.3821 Å⁴/amu. With that as 100, at 532 nm and 300 K, the areas are:

| cm⁻¹ | Symmetry | xx | yy | zz | yz | xz | xy |
| --- | --- | --- | --- | --- | --- | --- | --- |
| 32.8 | A | 2.2 | 5.6 | 1.5 | 1.2 | 1.0 | 0.2 |
| 35.2 | A | 0.1 | 0.6 | 0.0 | 0.0 | 0.0 | 1.1 |
| 37.9 | A | 11.8 | 1.0 | 2.4 | 11.3 | 0.0 | 10.0 |
| 39.3 | A | 0.8 | 0.4 | 4.3 | 0.3 | 1.9 | 0.7 |
| 40.4 | A | 0.0 | 1.4 | 1.0 | 0.0 | 0.1 | 0.2 |
| 41.7 | A | 10.8 | 2.3 | 2.7 | 3.1 | 0.4 | 3.1 |
| 42.3 | A | 1.4 | 0.2 | 8.3 | 6.7 | 4.1 | 0.7 |
| 45.0 | A | 0.1 | 8.5 | 3.0 | 0.4 | 1.9 | 1.5 |
| 46.6 | A | 3.9 | 0.0 | 10.9 | 7.7 | 6.9 | 3.7 |
| 49.1 | A | 0.6 | 1.2 | 0.1 | 1.0 | 0.7 | 1.9 |
| 52.4 | A | 0.3 | 1.3 | 0.8 | 2.2 | 0.3 | 0.4 |
| 53.7 | A | 1.4 | 15.1 | 9.8 | 1.2 | 3.8 | 4.2 |
| 54.9 | A | 11.9 | 3.7 | 2.4 | 6.0 | 9.6 | 2.4 |
| 55.7 | A | 4.2 | 0.4 | 2.7 | 0.8 | 0.0 | 0.1 |
| 61.1 | A | 1.1 | 4.6 | 2.0 | 3.9 | 0.0 | 3.6 |
| 62.2 | A | 3.0 | 1.3 | 2.6 | 1.1 | 10.0 | 3.6 |
| 64.9 | A | 2.5 | 4.3 | 0.4 | 0.8 | 1.4 | 0.0 |
| 65.9 | A | 3.1 | 0.1 | 7.0 | 0.5 | 6.4 | 3.1 |
| 70.0 | A | 2.1 | 0.5 | 0.1 | 0.6 | 0.6 | 1.5 |
| 71.2 | A | 0.1 | 2.6 | 3.7 | 0.4 | 0.8 | 2.2 |
| 71.6 | A | 0.9 | 0.1 | 1.6 | 0.5 | 2.2 | 3.9 |
| 73.3 | A | 2.8 | 0.3 | 0.6 | 0.2 | 0.3 | 0.1 |
| 76.4 | A | 7.4 | 5.9 | 0.0 | 0.5 | 0.4 | 0.9 |
| 78.3 | A | 6.7 | 0.2 | 1.3 | 0.1 | 2.1 | 0.6 |
| 80.5 | A | 4.8 | 1.4 | 0.8 | 1.1 | 8.9 | 1.5 |
| 81.5 | A | 0.7 | 1.0 | 4.4 | 1.1 | 4.9 | 0.8 |
| 81.6 | A | 1.8 | 0.0 | 0.1 | 0.2 | 0.3 | 0.2 |
| 83.3 | A | 0.8 | 6.8 | 0.7 | 0.9 | 2.1 | 0.8 |
| 85.9 | A | 0.2 | 3.2 | 2.7 | 0.1 | 1.6 | 0.5 |
| 86.8 | A | 0.0 | 0.0 | 0.1 | 0.8 | 0.4 | 0.9 |
| 91.1 | A | 1.0 | 1.1 | 0.0 | 1.4 | 1.3 | 0.0 |
| 93.6 | A | 1.5 | 0.1 | 1.0 | 0.0 | 2.2 | 0.3 |
| 95.6 | A | 0.7 | 0.0 | 0.0 | 0.3 | 0.2 | 0.0 |
| 98.4 | A | 0.0 | 2.0 | 0.1 | 0.7 | 1.0 | 2.3 |
| 100.1 | A | 2.0 | 0.8 | 0.0 | 0.1 | 0.2 | 1.3 |
| 102.7 | A | 0.1 | 0.7 | 2.0 | 0.0 | 0.0 | 0.5 |
| 104.0 | A | 0.8 | 0.5 | 0.2 | 4.7 | 0.4 | 0.0 |
| 107.0 | A | 0.0 | 0.0 | 0.1 | 0.0 | 0.0 | 0.0 |
| 108.1 | A | 0.0 | 0.3 | 0.0 | 0.0 | 0.7 | 0.0 |
| 109.2 | A | 0.0 | 0.9 | 0.2 | 0.0 | 0.0 | 0.0 |
| 112.1 | A | 0.1 | 0.3 | 1.0 | 0.1 | 0.2 | 0.3 |
| 114.0 | A | 0.0 | 0.1 | 0.3 | 0.1 | 0.0 | 0.1 |
| 115.8 | A | 3.3 | 2.5 | 0.4 | 0.2 | 0.1 | 0.2 |
| 117.1 | A | 0.6 | 1.1 | 0.3 | 0.1 | 0.7 | 0.0 |
| 119.6 | A | 0.0 | 0.1 | 0.8 | 0.0 | 0.0 | 0.3 |
| 121.3 | A | 0.5 | 0.0 | 0.2 | 0.5 | 0.1 | 0.1 |
| 122.2 | A | 0.2 | 0.3 | 0.1 | 0.5 | 0.5 | 0.1 |
| 125.5 | A | 0.3 | 0.7 | 0.0 | 0.4 | 0.0 | 0.0 |
| 126.7 | A | 0.0 | 0.0 | 0.0 | 0.0 | 0.1 | 0.2 |
| 129.0 | A | 0.0 | 0.2 | 0.1 | 0.0 | 0.0 | 0.0 |
| 132.2 | A | 0.2 | 0.4 | 0.0 | 0.0 | 0.0 | 0.1 |
| 133.1 | A | 0.4 | 1.1 | 0.1 | 0.1 | 0.1 | 0.1 |
| 136.4 | A | 0.1 | 0.0 | 0.1 | 0.0 | 0.2 | 0.1 |
| 138.4 | A | 0.6 | 0.0 | 0.1 | 0.2 | 0.9 | 0.0 |
| 139.9 | A | 0.0 | 0.0 | 0.0 | 0.1 | 0.0 | 0.0 |
| 147.1 | A | 1.0 | 0.3 | 0.5 | 0.0 | 0.2 | 0.5 |
| 148.6 | A | 0.4 | 0.2 | 0.8 | 0.1 | 0.0 | 0.0 |
| 157.1 | A | 0.5 | 0.3 | 0.5 | 1.7 | 0.9 | 0.0 |
| 159.1 | A | 0.4 | 0.5 | 0.6 | 2.0 | 0.0 | 1.1 |
| 162.6 | A | 0.0 | 0.2 | 0.2 | 0.0 | 0.0 | 0.0 |
| 163.6 | A | 0.0 | 0.0 | 0.0 | 0.0 | 0.0 | 0.0 |
| 166.1 | A | 0.0 | 0.2 | 0.0 | 0.0 | 0.2 | 0.2 |
| 168.7 | A | 0.1 | 0.1 | 0.8 | 0.1 | 0.0 | 0.0 |
| 175.8 | A | 1.0 | 0.1 | 2.0 | 0.4 | 0.0 | 0.3 |
| 179.9 | A | 0.3 | 0.0 | 0.3 | 0.2 | 0.1 | 0.1 |
| 184.3 | A | 0.0 | 0.0 | 0.2 | 0.2 | 0.0 | 0.3 |
| 187.6 | A | 0.0 | 0.1 | 0.0 | 0.1 | 0.0 | 0.1 |
| 192.1 | A | 0.9 | 0.0 | 6.0 | 0.0 | 0.2 | 0.8 |
| 197.8 | A | 0.1 | 0.0 | 2.0 | 0.0 | 0.1 | 0.5 |
| 229.8 | A | 0.1 | 1.8 | 4.1 | 0.3 | 0.2 | 3.2 |
| 230.9 | A | 0.0 | 4.8 | 6.8 | 0.0 | 0.2 | 6.6 |
| 262.0 | A | 0.4 | 0.1 | 0.2 | 0.0 | 0.0 | 0.0 |
| 262.4 | A | 0.0 | 0.2 | 0.1 | 0.1 | 0.0 | 0.3 |
| 263.1 | A | 0.6 | 0.8 | 0.0 | 0.9 | 0.0 | 0.3 |
| 264.5 | A | 0.0 | 0.1 | 0.0 | 0.3 | 0.0 | 0.0 |
| 265.2 | A | 0.0 | 0.0 | 0.1 | 0.7 | 0.0 | 0.0 |
| 268.0 | A | 13.1 | 10.7 | 0.0 | 4.0 | 2.2 | 1.4 |
| 276.1 | A | 0.0 | 0.1 | 0.0 | 0.1 | 0.0 | 0.2 |
| 277.5 | A | 0.0 | 0.0 | 0.1 | 0.0 | 0.2 | 0.1 |
| 283.0 | A | 0.0 | 0.4 | 0.1 | 0.0 | 0.3 | 0.0 |
| 283.8 | A | 0.6 | 0.3 | 0.3 | 0.0 | 0.2 | 0.1 |
| 309.3 | A | 0.3 | 0.1 | 0.4 | 0.1 | 1.2 | 0.7 |
| 312.3 | A | 0.0 | 0.0 | 0.0 | 0.9 | 0.0 | 0.0 |
| 313.9 | A | 0.5 | 0.7 | 0.6 | 0.8 | 1.5 | 0.8 |
| 317.1 | A | 0.2 | 0.7 | 0.1 | 0.0 | 0.0 | 0.0 |
| 322.2 | A | 0.2 | 15.0 | 7.5 | 9.6 | 12.0 | 3.1 |
| 324.7 | A | 0.8 | 12.6 | 15.5 | 10.3 | 10.4 | 3.8 |
| 330.6 | A | 3.3 | 0.3 | 0.8 | 0.5 | 0.9 | 0.5 |
| 334.3 | A | 25.5 | 17.8 | 0.2 | 30.7 | 22.8 | 5.4 |
| 348.2 | A | 0.0 | 0.1 | 0.1 | 0.3 | 0.5 | 0.2 |
| 350.0 | A | 0.0 | 0.2 | 0.1 | 0.2 | 0.0 | 0.0 |
| 353.3 | A | 0.0 | 0.4 | 0.1 | 0.2 | 0.0 | 0.0 |
| 354.8 | A | 0.0 | 0.1 | 0.3 | 0.0 | 0.0 | 0.1 |
| 382.5 | A | 0.1 | 0.1 | 0.0 | 0.2 | 0.1 | 0.0 |
| 383.4 | A | 0.2 | 0.2 | 0.4 | 0.2 | 0.0 | 0.0 |
| 384.1 | A | 0.0 | 0.0 | 0.4 | 0.1 | 0.0 | 0.0 |
| 385.8 | A | 0.0 | 0.0 | 0.3 | 0.0 | 0.0 | 0.0 |
| 399.5 | A | 0.1 | 0.1 | 0.0 | 0.0 | 0.0 | 0.0 |
| 400.1 | A | 0.2 | 0.1 | 0.0 | 0.0 | 0.0 | 0.0 |
| 401.0 | A | 0.2 | 0.0 | 0.2 | 0.0 | 0.0 | 0.0 |
| 401.7 | A | 0.2 | 0.0 | 0.8 | 0.0 | 0.0 | 0.0 |
| 415.3 | A | 7.9 | 1.1 | 13.1 | 0.8 | 1.5 | 3.2 |
| 416.0 | A | 8.6 | 2.5 | 22.1 | 1.2 | 2.9 | 4.0 |
| 430.2 | A | 0.1 | 0.0 | 0.2 | 0.0 | 0.0 | 0.0 |
| 440.2 | A | 2.7 | 2.1 | 0.0 | 0.8 | 0.4 | 0.3 |
| 464.6 | A | 0.0 | 0.1 | 0.3 | 0.1 | 0.0 | 0.0 |
| 466.7 | A | 0.4 | 0.1 | 0.0 | 0.0 | 0.0 | 0.0 |
| 474.5 | A | 0.1 | 0.0 | 0.1 | 0.0 | 0.0 | 0.0 |
| 475.0 | A | 0.1 | 0.3 | 0.5 | 0.2 | 0.0 | 0.1 |
| 478.3 | A | 0.0 | 0.1 | 1.7 | 0.0 | 0.2 | 0.0 |
| 480.1 | A | 0.1 | 0.1 | 0.0 | 0.0 | 0.0 | 0.1 |
| 491.6 | A | 0.2 | 0.0 | 0.1 | 0.0 | 0.0 | 0.1 |
| 493.7 | A | 0.0 | 0.1 | 0.0 | 0.0 | 0.0 | 0.0 |
| 499.9 | A | 0.2 | 0.5 | 0.3 | 0.1 | 0.0 | 0.1 |
| 501.6 | A | 1.1 | 0.5 | 0.8 | 0.0 | 0.1 | 0.3 |
| 533.5 | A | 0.0 | 0.0 | 0.2 | 0.0 | 0.2 | 0.0 |
| 535.2 | A | 0.0 | 0.7 | 1.6 | 0.6 | 1.2 | 0.0 |
| 537.2 | A | 0.4 | 0.2 | 2.7 | 1.0 | 2.3 | 0.0 |
| 548.3 | A | 3.0 | 4.2 | 0.0 | 0.8 | 0.4 | 0.6 |
| 556.9 | A | 0.3 | 0.1 | 0.1 | 0.0 | 0.0 | 0.0 |
| 558.8 | A | 1.3 | 1.1 | 0.0 | 0.8 | 0.6 | 0.2 |
| 565.2 | A | 0.3 | 0.0 | 0.0 | 0.1 | 0.0 | 0.0 |
| 566.9 | A | 0.0 | 0.0 | 0.0 | 0.0 | 0.0 | 0.0 |
| 568.7 | A | 0.1 | 0.4 | 0.2 | 0.0 | 0.0 | 0.1 |
| 569.3 | A | 0.2 | 0.0 | 0.2 | 0.1 | 0.0 | 0.0 |
| 588.8 | A | 0.3 | 0.0 | 1.0 | 0.0 | 0.0 | 0.0 |
| 590.1 | A | 0.1 | 0.0 | 0.0 | 0.0 | 0.0 | 0.0 |
| 591.2 | A | 0.1 | 0.3 | 0.2 | 0.0 | 0.0 | 0.0 |
| 592.6 | A | 0.0 | 0.0 | 0.1 | 0.0 | 0.0 | 0.0 |
| 640.3 | A | 64.6 | 60.6 | 39.3 | 0.5 | 0.3 | 0.1 |
| 641.9 | A | 68.3 | 70.5 | 77.5 | 0.1 | 1.1 | 0.1 |
| 677.2 | A | 0.1 | 0.1 | 0.0 | 0.1 | 0.3 | 0.3 |
| 679.9 | A | 1.2 | 1.3 | 0.3 | 0.5 | 0.1 | 0.0 |
| 681.6 | A | 0.4 | 0.1 | 0.1 | 0.3 | 0.2 | 0.2 |
| 682.9 | A | 0.2 | 0.3 | 0.0 | 0.0 | 0.3 | 0.0 |
| 753.8 | A | 0.4 | 0.3 | 0.3 | 0.0 | 0.0 | 0.0 |
| 755.5 | A | 0.4 | 0.1 | 0.9 | 0.0 | 0.0 | 0.0 |
| 757.5 | A | 0.1 | 0.0 | 0.0 | 0.0 | 0.0 | 0.0 |
| 761.2 | A | 0.0 | 0.3 | 2.5 | 0.0 | 0.0 | 0.0 |
| 790.8 | A | 0.1 | 0.7 | 0.3 | 0.0 | 0.0 | 0.4 |
| 795.8 | A | 3.3 | 3.0 | 0.0 | 2.9 | 1.4 | 0.4 |
| 852.9 | A | 0.9 | 0.1 | 1.1 | 0.1 | 0.1 | 0.3 |
| 856.6 | A | 0.5 | 0.4 | 0.5 | 0.0 | 0.2 | 0.3 |
| 906.3 | A | 0.2 | 0.1 | 0.1 | 0.0 | 0.2 | 0.1 |
| 912.1 | A | 0.0 | 0.0 | 0.0 | 0.4 | 0.0 | 0.0 |
| 916.0 | A | 0.0 | 0.1 | 0.4 | 0.0 | 0.3 | 0.6 |
| 923.8 | A | 0.0 | 0.1 | 0.0 | 0.0 | 0.2 | 0.0 |
| 961.9 | A | 0.4 | 0.9 | 0.4 | 0.1 | 0.2 | 0.1 |
| 964.1 | A | 0.0 | 0.0 | 0.0 | 0.0 | 0.0 | 0.1 |
| 967.3 | A | 0.1 | 0.4 | 0.3 | 0.0 | 0.0 | 0.3 |
| 971.2 | A | 1.4 | 0.0 | 0.6 | 0.0 | 0.1 | 0.0 |
| 979.7 | A | 0.0 | 0.0 | 0.1 | 0.0 | 0.0 | 0.0 |
| 995.2 | A | 1.1 | 1.0 | 0.0 | 0.7 | 0.2 | 0.1 |
| 1067.5 | A | 4.8 | 0.1 | 5.4 | 0.6 | 0.6 | 0.3 |
| 1084.3 | A | 2.7 | 0.0 | 0.4 | 0.0 | 0.0 | 0.6 |
| 1090.3 | A | 2.5 | 4.5 | 6.2 | 0.0 | 1.2 | 0.1 |
| 1091.0 | A | 0.4 | 1.9 | 0.0 | 0.0 | 0.1 | 0.8 |
| 1094.1 | A | 0.2 | 1.4 | 0.8 | 0.3 | 0.1 | 0.3 |
| 1100.9 | A | 14.7 | 14.4 | 0.0 | 5.9 | 2.6 | 2.3 |
| 1117.1 | A | 1.2 | 0.0 | 0.3 | 0.0 | 0.6 | 0.1 |
| 1121.7 | A | 0.2 | 0.9 | 0.0 | 0.3 | 0.7 | 0.0 |
| 1122.9 | A | 1.4 | 0.8 | 2.2 | 0.0 | 0.6 | 0.2 |
| 1124.0 | A | 0.7 | 0.8 | 0.1 | 0.0 | 0.1 | 0.1 |
| 1138.2 | A | 100.0 | 70.0 | 79.9 | 0.0 | 0.0 | 0.8 |
| 1141.3 | A | 49.9 | 55.2 | 77.2 | 0.1 | 0.0 | 0.0 |
| 1245.3 | A | 0.9 | 0.4 | 6.1 | 0.4 | 1.5 | 0.9 |
| 1246.3 | A | 0.1 | 1.1 | 0.3 | 0.1 | 0.8 | 0.3 |
| 1251.3 | A | 0.3 | 2.9 | 0.0 | 1.6 | 0.1 | 0.0 |
| 1254.2 | A | 0.0 | 2.2 | 5.7 | 8.0 | 1.2 | 2.4 |
| 1257.1 | A | 0.0 | 0.0 | 0.3 | 0.3 | 0.4 | 0.0 |
| 1264.5 | A | 1.0 | 0.1 | 0.6 | 0.4 | 1.5 | 0.0 |
| 1265.1 | A | 0.1 | 0.5 | 1.4 | 0.1 | 0.3 | 3.3 |
| 1267.0 | A | 0.9 | 0.1 | 2.3 | 0.8 | 0.0 | 0.0 |
| 1270.6 | A | 2.2 | 1.3 | 0.7 | 5.2 | 3.2 | 0.2 |
| 1272.1 | A | 0.0 | 0.1 | 0.0 | 1.7 | 1.3 | 0.0 |
| 1276.5 | A | 0.1 | 0.0 | 0.0 | 1.5 | 0.1 | 0.0 |
| 1283.5 | A | 2.6 | 0.9 | 0.3 | 1.8 | 0.1 | 0.0 |

The polar modes' values are for transverse waves, and a geometry that makes a longitudinal or an oblique wave would shift them.

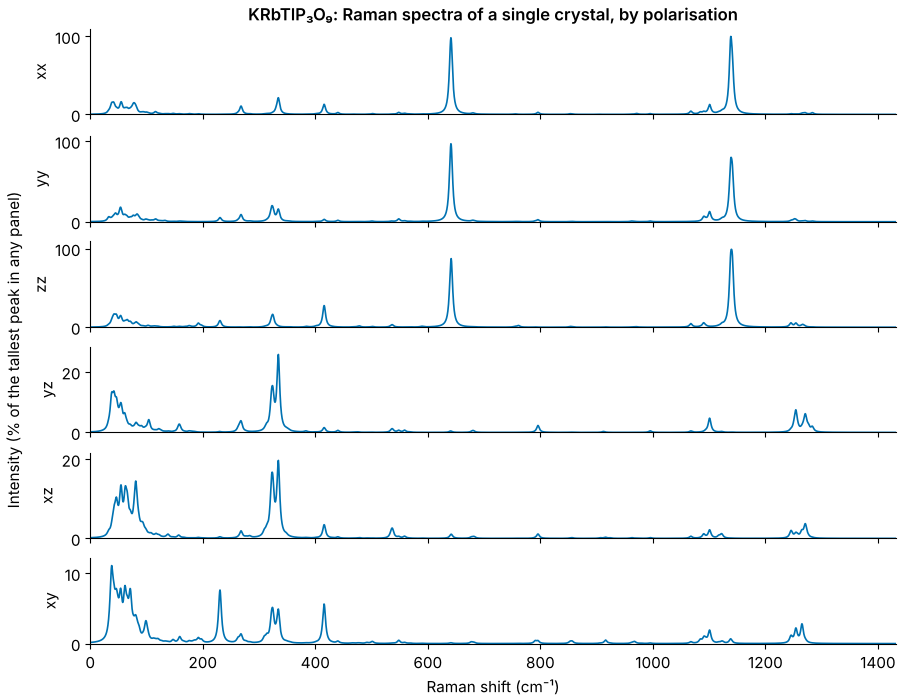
The Raman spectra of a single crystal of ordering F1-1250 (P1) at 532 nm and 300 K, with resonance left out. Each panel's two letters are the Cartesian axes along which the incoming and the scattered light are polarised, and each has its own scale. Lines are drawn 6 cm⁻¹ wide.

## Ordering F1-287 (P1)

It stands for 36% of the polymorph at 300 K. Its modes are its own, so what follows isn't averaged with other orderings.

The modes are from r²SCAN+rVV10, and the response to a field from r²SCAN, in our DFT code.

A single crystal shows a mode's Raman tensor entry by entry. With the laser polarised along i and the analyser along j, a line's area goes as the square of the entry ij, summed over a degenerate mode's partners, times (ν₀ − ν)⁴ (n + 1)/ν, as in a powder. The tensors are those calculated for the Raman spectrum, in the Cartesian axes of the relaxed cell, and are printed in its log.

The largest area is that of the mode at 1138 cm⁻¹ (A) in the geometry xx, where the squared entry is 14.3435 Å⁴/amu. With that as 100, at 532 nm and 300 K, the areas are:

| cm⁻¹ | Symmetry | xx | yy | zz | yz | xz | xy |
| --- | --- | --- | --- | --- | --- | --- | --- |
| 33.0 | A | 10.7 | 0.5 | 3.2 | 4.0 | 0.1 | 0.9 |
| 33.5 | A | 3.8 | 6.1 | 6.4 | 0.9 | 0.6 | 2.1 |
| 38.5 | A | 2.3 | 0.4 | 6.2 | 4.3 | 3.1 | 1.9 |
| 39.5 | A | 12.7 | 0.2 | 0.5 | 0.4 | 0.1 | 8.0 |
| 40.7 | A | 1.7 | 5.1 | 0.4 | 0.7 | 2.8 | 3.8 |
| 42.0 | A | 3.9 | 7.9 | 11.8 | 0.2 | 0.0 | 0.5 |
| 43.2 | A | 0.1 | 5.0 | 0.4 | 0.4 | 13.1 | 0.6 |
| 44.6 | A | 0.1 | 0.8 | 0.0 | 7.4 | 0.0 | 1.1 |
| 48.2 | A | 2.4 | 2.4 | 0.1 | 1.8 | 3.4 | 0.5 |
| 49.6 | A | 0.6 | 1.1 | 0.1 | 2.6 | 0.0 | 1.4 |
| 51.7 | A | 0.1 | 7.7 | 20.6 | 0.0 | 3.1 | 2.7 |
| 52.9 | A | 0.3 | 3.1 | 0.1 | 2.9 | 0.1 | 6.0 |
| 55.2 | A | 5.0 | 2.8 | 0.3 | 2.8 | 5.5 | 1.9 |
| 58.5 | A | 4.1 | 2.4 | 0.5 | 0.3 | 0.6 | 2.3 |
| 59.3 | A | 0.0 | 2.1 | 4.7 | 0.8 | 0.0 | 3.3 |
| 62.4 | A | 0.2 | 0.2 | 0.2 | 0.0 | 0.1 | 0.4 |
| 64.8 | A | 6.7 | 4.9 | 8.1 | 1.2 | 14.9 | 3.7 |
| 67.9 | A | 7.3 | 3.3 | 3.6 | 0.4 | 3.2 | 0.0 |
| 69.6 | A | 0.0 | 0.0 | 0.0 | 0.7 | 7.5 | 3.6 |
| 71.5 | A | 0.2 | 0.1 | 0.3 | 3.6 | 0.8 | 0.7 |
| 73.1 | A | 7.6 | 0.2 | 3.1 | 0.0 | 0.6 | 0.1 |
| 74.6 | A | 0.1 | 0.7 | 5.7 | 1.2 | 0.6 | 2.1 |
| 77.8 | A | 0.4 | 0.2 | 0.0 | 0.5 | 0.4 | 0.2 |
| 80.1 | A | 0.0 | 0.1 | 1.1 | 0.9 | 0.4 | 0.3 |
| 80.7 | A | 2.2 | 0.1 | 0.4 | 0.9 | 0.3 | 0.3 |
| 81.3 | A | 0.0 | 1.6 | 1.9 | 3.7 | 8.3 | 5.3 |
| 84.3 | A | 6.4 | 0.0 | 1.4 | 0.6 | 0.1 | 1.1 |
| 85.6 | A | 0.6 | 1.8 | 0.2 | 3.2 | 0.1 | 0.2 |
| 88.0 | A | 0.6 | 4.0 | 1.2 | 0.3 | 2.7 | 0.3 |
| 89.9 | A | 3.1 | 0.0 | 0.3 | 0.4 | 0.3 | 0.4 |
| 92.2 | A | 0.8 | 0.0 | 0.6 | 1.3 | 0.0 | 1.4 |
| 94.3 | A | 3.6 | 1.0 | 0.2 | 0.5 | 0.0 | 0.3 |
| 97.9 | A | 0.3 | 0.7 | 0.4 | 0.7 | 0.1 | 0.0 |
| 98.5 | A | 0.1 | 0.6 | 1.1 | 0.1 | 0.3 | 0.2 |
| 101.4 | A | 6.1 | 0.9 | 0.9 | 0.1 | 0.8 | 0.1 |
| 103.6 | A | 3.2 | 0.3 | 1.5 | 0.1 | 0.0 | 0.3 |
| 104.5 | A | 0.9 | 1.4 | 0.0 | 0.5 | 0.7 | 0.2 |
| 104.7 | A | 1.7 | 0.7 | 0.1 | 1.0 | 0.0 | 0.0 |
| 106.6 | A | 0.1 | 0.2 | 0.3 | 2.4 | 0.3 | 0.5 |
| 108.7 | A | 1.0 | 1.5 | 0.3 | 0.3 | 0.9 | 0.0 |
| 110.7 | A | 0.4 | 0.0 | 0.3 | 0.0 | 0.9 | 0.0 |
| 114.5 | A | 0.0 | 0.0 | 0.0 | 0.1 | 0.2 | 0.2 |
| 114.8 | A | 0.5 | 0.1 | 0.0 | 0.0 | 0.3 | 0.1 |
| 116.0 | A | 0.6 | 0.0 | 0.0 | 0.0 | 0.0 | 0.0 |
| 116.7 | A | 0.1 | 0.6 | 0.4 | 0.0 | 0.4 | 0.0 |
| 119.3 | A | 0.0 | 0.2 | 0.0 | 0.3 | 0.1 | 0.0 |
| 122.7 | A | 0.0 | 1.0 | 0.1 | 0.5 | 1.0 | 0.2 |
| 124.2 | A | 0.5 | 0.1 | 0.3 | 0.0 | 0.0 | 0.3 |
| 125.5 | A | 0.3 | 1.4 | 0.0 | 0.0 | 0.0 | 0.0 |
| 128.6 | A | 0.3 | 0.6 | 0.6 | 0.0 | 0.0 | 0.0 |
| 130.5 | A | 0.8 | 0.1 | 0.8 | 0.3 | 0.2 | 0.2 |
| 134.7 | A | 0.9 | 0.0 | 0.3 | 0.2 | 1.0 | 0.0 |
| 135.5 | A | 0.0 | 1.5 | 0.2 | 0.1 | 0.0 | 0.1 |
| 139.3 | A | 0.3 | 2.8 | 0.8 | 0.4 | 0.0 | 0.4 |
| 142.0 | A | 0.2 | 0.0 | 0.3 | 0.1 | 0.8 | 0.2 |
| 145.7 | A | 0.1 | 0.1 | 0.1 | 0.3 | 1.1 | 0.0 |
| 149.4 | A | 0.6 | 0.1 | 0.1 | 0.0 | 0.0 | 0.0 |
| 158.0 | A | 0.0 | 0.0 | 0.1 | 1.2 | 0.7 | 0.0 |
| 158.5 | A | 0.0 | 0.1 | 0.3 | 0.2 | 0.0 | 0.0 |
| 161.4 | A | 0.0 | 0.8 | 0.0 | 0.3 | 0.5 | 1.4 |
| 162.5 | A | 0.0 | 0.0 | 0.8 | 0.0 | 0.3 | 0.0 |
| 164.9 | A | 0.1 | 0.2 | 0.2 | 0.3 | 0.1 | 0.5 |
| 169.0 | A | 0.1 | 0.1 | 0.0 | 0.1 | 0.5 | 0.1 |
| 176.6 | A | 0.4 | 0.0 | 3.8 | 0.1 | 0.1 | 0.2 |
| 179.4 | A | 0.0 | 0.1 | 0.2 | 0.0 | 0.5 | 0.1 |
| 182.4 | A | 0.0 | 0.0 | 0.0 | 0.0 | 0.0 | 0.0 |
| 188.6 | A | 0.0 | 0.0 | 0.0 | 0.0 | 0.1 | 0.1 |
| 194.8 | A | 1.8 | 0.0 | 7.5 | 0.4 | 0.2 | 1.8 |
| 198.3 | A | 0.1 | 0.4 | 0.9 | 0.0 | 0.0 | 0.3 |
| 229.1 | A | 0.0 | 3.3 | 6.2 | 0.5 | 0.5 | 5.1 |
| 231.0 | A | 0.1 | 4.7 | 5.3 | 0.0 | 0.3 | 4.9 |
| 260.9 | A | 0.1 | 0.2 | 0.0 | 0.0 | 0.0 | 0.1 |
| 262.5 | A | 0.0 | 0.0 | 0.1 | 0.0 | 0.0 | 0.1 |
| 263.4 | A | 0.1 | 0.0 | 0.0 | 0.0 | 0.0 | 0.0 |
| 264.2 | A | 0.0 | 0.1 | 0.2 | 0.2 | 0.0 | 0.2 |
| 265.9 | A | 0.0 | 0.0 | 0.0 | 0.1 | 0.1 | 0.1 |
| 267.8 | A | 14.5 | 12.4 | 0.0 | 5.3 | 1.8 | 2.2 |
| 275.5 | A | 0.1 | 0.0 | 0.0 | 0.0 | 0.1 | 0.0 |
| 279.0 | A | 0.6 | 0.0 | 0.4 | 0.0 | 0.3 | 0.1 |
| 282.9 | A | 0.1 | 0.0 | 0.0 | 0.0 | 0.0 | 0.0 |
| 284.7 | A | 0.3 | 0.6 | 0.1 | 0.0 | 0.5 | 0.0 |
| 310.1 | A | 0.3 | 0.7 | 0.6 | 0.5 | 2.1 | 0.8 |
| 311.6 | A | 0.0 | 0.0 | 0.9 | 0.0 | 0.4 | 0.3 |
| 314.0 | A | 0.4 | 1.9 | 1.5 | 1.4 | 2.9 | 0.8 |
| 315.2 | A | 0.5 | 0.5 | 0.3 | 1.0 | 1.2 | 0.6 |
| 322.9 | A | 1.7 | 6.7 | 4.6 | 2.8 | 13.7 | 3.5 |
| 325.5 | A | 0.2 | 17.5 | 17.1 | 15.0 | 8.5 | 3.2 |
| 330.5 | A | 2.6 | 6.5 | 0.5 | 4.7 | 0.1 | 0.0 |
| 334.3 | A | 25.0 | 18.2 | 0.5 | 30.8 | 23.9 | 6.8 |
| 348.4 | A | 0.0 | 0.1 | 1.5 | 0.3 | 0.0 | 0.2 |
| 350.0 | A | 0.1 | 0.1 | 0.1 | 0.0 | 0.0 | 0.0 |
| 353.0 | A | 0.1 | 0.0 | 0.1 | 0.0 | 0.1 | 0.0 |
| 354.0 | A | 0.0 | 0.0 | 0.0 | 0.1 | 0.0 | 0.0 |
| 381.7 | A | 0.1 | 0.0 | 0.3 | 0.1 | 0.0 | 0.0 |
| 383.2 | A | 0.0 | 0.2 | 0.6 | 0.0 | 0.0 | 0.0 |
| 384.4 | A | 0.4 | 0.0 | 0.1 | 0.0 | 0.0 | 0.0 |
| 385.8 | A | 0.1 | 0.1 | 0.2 | 0.0 | 0.1 | 0.0 |
| 398.8 | A | 1.0 | 0.0 | 0.0 | 0.0 | 0.0 | 0.0 |
| 401.0 | A | 0.2 | 0.0 | 0.1 | 0.1 | 0.0 | 0.0 |
| 401.5 | A | 0.1 | 0.0 | 0.3 | 0.0 | 0.0 | 0.1 |
| 402.0 | A | 0.1 | 0.3 | 0.0 | 0.0 | 0.0 | 0.0 |
| 415.4 | A | 8.6 | 1.5 | 13.6 | 0.8 | 1.8 | 3.5 |
| 415.8 | A | 9.8 | 2.4 | 23.2 | 1.3 | 3.1 | 4.1 |
| 430.2 | A | 0.0 | 0.1 | 0.2 | 0.0 | 0.0 | 0.1 |
| 439.9 | A | 2.9 | 2.2 | 0.0 | 0.8 | 0.3 | 0.3 |
| 464.9 | A | 0.2 | 0.1 | 0.4 | 0.0 | 0.0 | 0.1 |
| 466.6 | A | 0.2 | 0.2 | 0.1 | 0.0 | 0.0 | 0.1 |
| 473.7 | A | 0.1 | 0.0 | 0.0 | 0.0 | 0.0 | 0.1 |
| 476.3 | A | 0.2 | 0.1 | 0.0 | 0.0 | 0.0 | 0.1 |
| 478.7 | A | 0.5 | 0.0 | 0.7 | 0.0 | 0.0 | 0.1 |
| 480.1 | A | 0.0 | 0.0 | 0.0 | 0.0 | 0.0 | 0.0 |
| 491.9 | A | 0.1 | 0.2 | 0.1 | 0.1 | 0.0 | 0.3 |
| 494.1 | A | 0.0 | 0.1 | 0.0 | 0.0 | 0.1 | 0.0 |
| 499.9 | A | 0.6 | 0.5 | 1.5 | 0.0 | 0.3 | 0.2 |
| 501.8 | A | 0.4 | 0.0 | 0.1 | 0.1 | 0.1 | 0.2 |
| 533.5 | A | 0.0 | 0.0 | 0.0 | 0.0 | 0.1 | 0.0 |
| 535.0 | A | 0.0 | 0.2 | 1.4 | 0.4 | 0.9 | 0.1 |
| 536.2 | A | 0.3 | 0.6 | 3.5 | 1.4 | 2.9 | 0.0 |
| 548.4 | A | 3.6 | 4.2 | 0.0 | 1.0 | 0.4 | 0.5 |
| 556.8 | A | 0.0 | 0.0 | 0.0 | 0.1 | 0.0 | 0.0 |
| 558.6 | A | 1.2 | 0.6 | 0.0 | 0.7 | 0.5 | 0.1 |
| 565.7 | A | 0.2 | 0.2 | 0.0 | 0.0 | 0.1 | 0.0 |
| 566.5 | A | 0.0 | 0.1 | 0.0 | 0.0 | 0.0 | 0.0 |
| 568.8 | A | 0.0 | 0.3 | 0.0 | 0.0 | 0.0 | 0.1 |
| 569.0 | A | 0.0 | 0.0 | 0.0 | 0.0 | 0.1 | 0.0 |
| 588.8 | A | 0.4 | 0.0 | 0.0 | 0.0 | 0.0 | 0.0 |
| 590.6 | A | 0.2 | 0.2 | 0.0 | 0.0 | 0.2 | 0.1 |
| 591.5 | A | 0.4 | 0.0 | 0.1 | 0.0 | 0.1 | 0.0 |
| 592.7 | A | 0.3 | 0.4 | 0.5 | 0.0 | 0.0 | 0.0 |
| 640.3 | A | 64.3 | 58.9 | 35.2 | 0.4 | 0.4 | 0.1 |
| 641.9 | A | 77.6 | 80.8 | 88.5 | 0.3 | 1.1 | 0.1 |
| 677.3 | A | 0.8 | 2.3 | 0.1 | 0.0 | 0.0 | 0.1 |
| 679.1 | A | 0.0 | 0.0 | 0.8 | 0.0 | 0.0 | 0.0 |
| 682.2 | A | 0.4 | 6.3 | 0.0 | 0.0 | 0.3 | 0.2 |
| 683.1 | A | 0.0 | 1.0 | 0.1 | 0.0 | 0.0 | 0.1 |
| 754.9 | A | 0.0 | 0.0 | 0.1 | 0.0 | 0.0 | 0.0 |
| 756.0 | A | 0.0 | 0.1 | 0.1 | 0.0 | 0.0 | 0.0 |
| 758.3 | A | 0.1 | 0.0 | 0.3 | 0.0 | 0.2 | 0.0 |
| 759.5 | A | 1.2 | 0.2 | 0.1 | 0.1 | 0.0 | 0.0 |
| 791.2 | A | 0.4 | 0.0 | 0.0 | 0.0 | 0.0 | 0.3 |
| 795.8 | A | 2.7 | 3.3 | 0.0 | 3.0 | 1.6 | 0.6 |
| 851.9 | A | 0.9 | 0.2 | 1.2 | 0.0 | 0.1 | 0.4 |
| 856.6 | A | 0.6 | 0.3 | 0.6 | 0.1 | 0.2 | 0.4 |
| 907.3 | A | 0.2 | 0.0 | 0.0 | 0.0 | 0.0 | 0.0 |
| 911.4 | A | 0.0 | 0.0 | 0.1 | 0.1 | 0.0 | 0.1 |
| 917.3 | A | 1.0 | 1.9 | 0.0 | 0.2 | 0.0 | 0.3 |
| 920.6 | A | 0.0 | 0.1 | 0.0 | 0.0 | 0.1 | 0.0 |
| 961.2 | A | 0.1 | 0.2 | 0.0 | 0.1 | 0.0 | 0.1 |
| 965.9 | A | 0.2 | 0.0 | 0.2 | 0.0 | 0.0 | 0.0 |
| 967.6 | A | 0.0 | 0.1 | 0.2 | 0.0 | 0.1 | 0.0 |
| 969.9 | A | 1.1 | 0.0 | 0.1 | 0.0 | 0.1 | 0.1 |
| 981.8 | A | 0.0 | 0.0 | 0.1 | 0.0 | 0.0 | 0.0 |
| 995.8 | A | 1.1 | 1.5 | 0.1 | 0.6 | 0.2 | 0.3 |
| 1066.9 | A | 5.5 | 0.0 | 5.3 | 0.4 | 0.4 | 0.3 |
| 1085.3 | A | 0.7 | 0.1 | 0.5 | 0.0 | 0.5 | 0.0 |
| 1088.2 | A | 0.1 | 0.1 | 5.0 | 2.4 | 1.5 | 0.1 |
| 1089.7 | A | 0.2 | 0.1 | 0.3 | 0.4 | 0.6 | 0.1 |
| 1094.2 | A | 0.3 | 1.0 | 0.6 | 0.6 | 0.1 | 0.3 |
| 1102.2 | A | 14.2 | 17.4 | 0.0 | 5.1 | 2.0 | 3.7 |
| 1117.0 | A | 13.8 | 0.0 | 5.5 | 0.2 | 0.0 | 0.0 |
| 1121.4 | A | 2.1 | 0.1 | 9.8 | 0.6 | 0.0 | 0.0 |
| 1122.5 | A | 3.8 | 2.1 | 0.0 | 0.6 | 0.0 | 0.3 |
| 1124.0 | A | 0.1 | 0.5 | 0.0 | 0.0 | 0.3 | 0.0 |
| 1138.5 | A | 100.0 | 74.5 | 82.4 | 0.0 | 0.0 | 0.9 |
| 1141.6 | A | 52.3 | 61.0 | 79.7 | 0.0 | 0.0 | 0.1 |
| 1240.3 | A | 0.0 | 0.4 | 1.0 | 0.0 | 3.0 | 0.0 |
| 1249.2 | A | 3.2 | 0.4 | 4.4 | 0.0 | 0.0 | 3.2 |
| 1253.0 | A | 4.3 | 1.4 | 0.2 | 1.8 | 2.3 | 0.1 |
| 1256.5 | A | 0.2 | 1.3 | 1.1 | 1.3 | 0.4 | 0.1 |
| 1258.0 | A | 0.6 | 2.8 | 4.7 | 3.1 | 0.2 | 0.9 |
| 1262.2 | A | 0.1 | 0.0 | 0.8 | 0.1 | 0.0 | 1.0 |
| 1264.7 | A | 0.7 | 0.0 | 1.6 | 0.1 | 0.0 | 0.1 |
| 1267.4 | A | 0.0 | 0.7 | 0.3 | 1.3 | 1.3 | 0.4 |
| 1269.8 | A | 0.0 | 0.5 | 0.1 | 3.0 | 0.7 | 0.1 |
| 1273.8 | A | 0.8 | 0.0 | 0.0 | 0.1 | 0.4 | 0.0 |
| 1275.5 | A | 0.4 | 0.2 | 0.3 | 5.8 | 3.0 | 0.2 |
| 1284.2 | A | 0.4 | 1.0 | 1.2 | 0.6 | 0.0 | 0.0 |

The polar modes' values are for transverse waves, and a geometry that makes a longitudinal or an oblique wave would shift them.

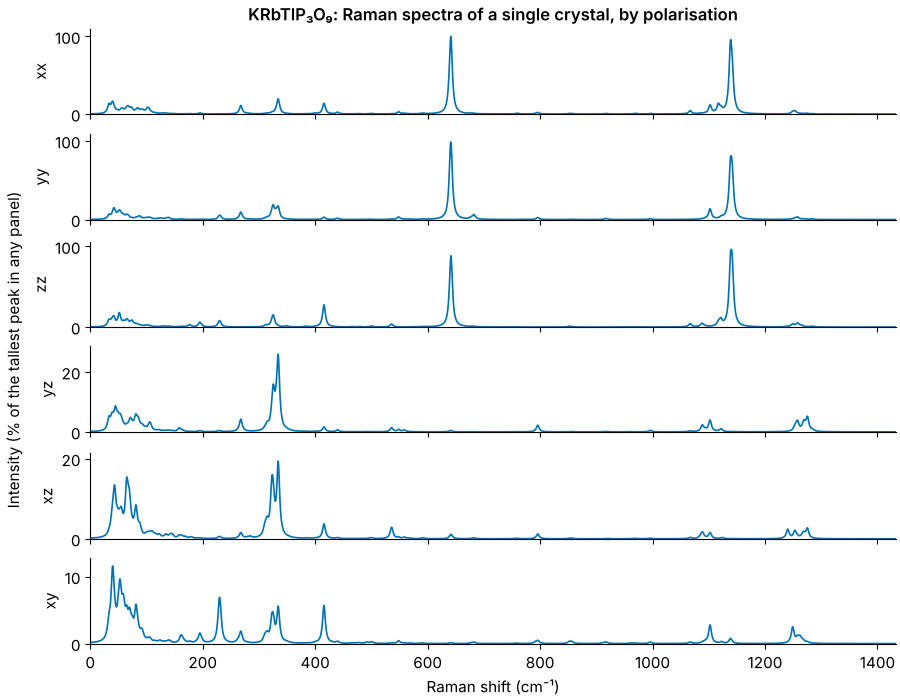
The Raman spectra of a single crystal of ordering F1-287 (P1) at 532 nm and 300 K, with resonance left out. Each panel's two letters are the Cartesian axes along which the incoming and the scattered light are polarised, and each has its own scale. Lines are drawn 6 cm⁻¹ wide.

## Ordering F1-2576 (P1)

It stands for 14% of the polymorph at 300 K. Its modes are its own, so what follows isn't averaged with other orderings.

The modes are from r²SCAN+rVV10, and the response to a field from r²SCAN, in our DFT code.

A single crystal shows a mode's Raman tensor entry by entry. With the laser polarised along i and the analyser along j, a line's area goes as the square of the entry ij, summed over a degenerate mode's partners, times (ν₀ − ν)⁴ (n + 1)/ν, as in a powder. The tensors are those calculated for the Raman spectrum, in the Cartesian axes of the relaxed cell, and are printed in its log.

The largest area is that of the mode at 1137 cm⁻¹ (A) in the geometry yy, where the squared entry is 12.6740 Å⁴/amu. With that as 100, at 532 nm and 300 K, the areas are:

| cm⁻¹ | Symmetry | xx | yy | zz | yz | xz | xy |
| --- | --- | --- | --- | --- | --- | --- | --- |
| 31.2 | A | 4.7 | 5.5 | 6.0 | 0.0 | 0.1 | 3.6 |
| 36.9 | A | 0.9 | 2.4 | 0.2 | 1.7 | 5.1 | 3.2 |
| 38.7 | A | 0.4 | 5.5 | 1.4 | 5.0 | 0.1 | 2.8 |
| 39.0 | A | 5.4 | 19.7 | 3.8 | 2.3 | 2.4 | 1.5 |
| 40.4 | A | 0.2 | 1.5 | 25.3 | 10.3 | 3.2 | 2.8 |
| 42.2 | A | 0.3 | 1.9 | 1.8 | 10.2 | 12.5 | 4.9 |
| 43.5 | A | 5.4 | 0.1 | 15.9 | 0.9 | 2.1 | 0.5 |
| 44.5 | A | 9.6 | 5.6 | 9.3 | 0.1 | 0.0 | 0.2 |
| 47.5 | A | 0.0 | 5.2 | 0.3 | 1.5 | 0.1 | 1.3 |
| 49.9 | A | 0.8 | 0.7 | 0.0 | 0.0 | 0.0 | 0.8 |
| 53.4 | A | 8.1 | 2.9 | 5.8 | 2.5 | 10.9 | 3.8 |
| 54.2 | A | 8.6 | 15.4 | 0.5 | 3.0 | 2.1 | 0.4 |
| 54.8 | A | 7.9 | 0.7 | 11.0 | 0.9 | 6.5 | 0.1 |
| 57.0 | A | 0.2 | 2.3 | 28.8 | 5.1 | 2.4 | 13.6 |
| 59.2 | A | 1.5 | 0.2 | 1.8 | 0.1 | 3.4 | 0.1 |
| 61.8 | A | 2.0 | 0.1 | 0.6 | 0.2 | 3.2 | 1.4 |
| 62.6 | A | 7.8 | 3.7 | 1.4 | 0.0 | 2.1 | 1.1 |
| 65.7 | A | 1.1 | 0.9 | 0.2 | 0.2 | 0.0 | 0.9 |
| 68.7 | A | 5.2 | 1.3 | 1.1 | 3.6 | 5.4 | 1.0 |
| 70.5 | A | 13.1 | 0.3 | 13.8 | 0.0 | 0.8 | 2.6 |
| 72.9 | A | 0.2 | 1.1 | 1.1 | 0.7 | 0.9 | 0.5 |
| 73.7 | A | 0.8 | 0.3 | 0.3 | 0.1 | 2.6 | 0.8 |
| 76.4 | A | 1.9 | 0.1 | 0.6 | 0.9 | 1.2 | 0.5 |
| 77.9 | A | 5.2 | 0.0 | 0.0 | 1.5 | 4.6 | 0.1 |
| 80.4 | A | 7.5 | 12.2 | 0.1 | 0.3 | 1.0 | 0.5 |
| 83.1 | A | 0.6 | 5.1 | 1.8 | 2.9 | 7.5 | 1.9 |
| 84.2 | A | 0.1 | 0.2 | 0.9 | 0.2 | 0.1 | 0.2 |
| 85.5 | A | 0.0 | 0.3 | 0.5 | 2.0 | 6.8 | 0.7 |
| 87.5 | A | 3.8 | 1.8 | 0.4 | 4.5 | 1.4 | 3.8 |
| 89.2 | A | 0.2 | 0.0 | 0.1 | 0.2 | 0.0 | 0.5 |
| 91.5 | A | 0.9 | 0.0 | 0.2 | 0.8 | 0.8 | 0.1 |
| 93.6 | A | 0.2 | 0.3 | 0.3 | 0.3 | 0.0 | 0.2 |
| 95.5 | A | 0.2 | 3.2 | 4.6 | 0.9 | 0.1 | 1.0 |
| 97.3 | A | 0.7 | 0.0 | 0.1 | 0.5 | 1.2 | 0.1 |
| 97.4 | A | 2.3 | 0.3 | 1.4 | 2.1 | 1.3 | 0.2 |
| 98.5 | A | 0.0 | 0.9 | 0.0 | 0.4 | 0.0 | 1.0 |
| 101.9 | A | 0.3 | 0.0 | 0.1 | 0.0 | 0.0 | 0.0 |
| 105.3 | A | 0.3 | 0.0 | 0.1 | 0.1 | 0.1 | 0.0 |
| 105.5 | A | 0.4 | 0.7 | 1.1 | 0.7 | 0.0 | 0.0 |
| 107.4 | A | 0.0 | 0.1 | 0.4 | 0.6 | 0.0 | 0.3 |
| 110.5 | A | 1.2 | 0.1 | 1.1 | 0.0 | 0.4 | 0.4 |
| 111.9 | A | 0.1 | 0.2 | 0.1 | 0.5 | 0.0 | 0.0 |
| 112.7 | A | 0.1 | 0.1 | 0.1 | 0.1 | 1.4 | 0.9 |
| 119.0 | A | 0.5 | 0.9 | 1.5 | 0.6 | 0.1 | 0.2 |
| 121.7 | A | 0.2 | 0.0 | 0.1 | 0.2 | 0.1 | 0.0 |
| 122.6 | A | 0.2 | 0.9 | 0.9 | 0.0 | 0.0 | 1.2 |
| 123.6 | A | 0.0 | 0.1 | 0.0 | 0.1 | 1.4 | 0.9 |
| 123.9 | A | 0.0 | 0.2 | 0.0 | 0.7 | 0.6 | 0.1 |
| 127.0 | A | 1.3 | 0.0 | 0.5 | 0.8 | 0.1 | 0.1 |
| 128.1 | A | 0.6 | 0.0 | 0.5 | 0.2 | 0.0 | 0.0 |
| 130.8 | A | 0.1 | 0.1 | 0.1 | 0.4 | 0.2 | 0.4 |
| 133.4 | A | 0.0 | 1.7 | 0.1 | 0.1 | 0.6 | 0.2 |
| 135.6 | A | 0.1 | 0.5 | 0.0 | 0.1 | 0.2 | 0.1 |
| 137.2 | A | 1.4 | 0.4 | 0.1 | 0.0 | 0.0 | 0.0 |
| 139.4 | A | 0.4 | 1.6 | 0.0 | 0.3 | 0.1 | 0.1 |
| 142.7 | A | 0.6 | 0.9 | 0.1 | 0.1 | 0.3 | 0.3 |
| 144.0 | A | 0.3 | 1.7 | 1.8 | 0.1 | 0.5 | 0.0 |
| 154.4 | A | 0.0 | 0.0 | 0.3 | 1.0 | 0.4 | 0.2 |
| 158.4 | A | 0.2 | 0.0 | 0.5 | 1.7 | 0.6 | 0.2 |
| 161.4 | A | 0.0 | 0.0 | 0.9 | 0.0 | 0.0 | 0.0 |
| 163.2 | A | 0.3 | 0.6 | 0.0 | 0.1 | 0.3 | 0.2 |
| 165.5 | A | 0.0 | 0.0 | 0.4 | 0.0 | 0.0 | 0.0 |
| 170.6 | A | 0.1 | 0.3 | 0.2 | 0.0 | 0.3 | 0.0 |
| 178.0 | A | 0.2 | 0.0 | 4.5 | 0.0 | 0.1 | 0.2 |
| 183.7 | A | 0.0 | 0.6 | 0.6 | 0.4 | 0.0 | 0.1 |
| 183.8 | A | 0.0 | 0.1 | 0.1 | 0.1 | 0.2 | 0.1 |
| 186.4 | A | 0.4 | 0.0 | 2.4 | 0.0 | 0.0 | 0.7 |
| 190.3 | A | 1.5 | 0.0 | 2.7 | 0.1 | 0.7 | 1.3 |
| 195.6 | A | 0.0 | 0.3 | 3.4 | 0.0 | 0.0 | 0.2 |
| 230.2 | A | 0.0 | 4.2 | 7.4 | 0.1 | 0.5 | 4.5 |
| 230.6 | A | 0.0 | 3.7 | 5.4 | 0.2 | 0.1 | 7.6 |
| 260.3 | A | 1.5 | 0.7 | 0.0 | 0.1 | 0.0 | 0.1 |
| 260.7 | A | 0.3 | 0.0 | 0.0 | 0.1 | 0.1 | 0.0 |
| 263.6 | A | 0.4 | 0.2 | 0.5 | 0.0 | 0.0 | 0.3 |
| 265.6 | A | 0.3 | 0.5 | 0.0 | 0.2 | 0.3 | 0.0 |
| 266.1 | A | 1.1 | 2.6 | 0.1 | 1.9 | 0.5 | 0.5 |
| 267.7 | A | 10.8 | 12.8 | 0.1 | 3.6 | 1.7 | 2.6 |
| 275.0 | A | 0.1 | 0.2 | 0.1 | 0.0 | 0.1 | 0.0 |
| 278.1 | A | 0.1 | 0.0 | 0.0 | 0.1 | 0.0 | 0.0 |
| 282.6 | A | 0.0 | 0.0 | 0.0 | 0.1 | 0.2 | 0.0 |
| 284.1 | A | 1.5 | 0.0 | 0.3 | 0.0 | 0.0 | 0.0 |
| 309.9 | A | 1.0 | 0.3 | 0.3 | 1.4 | 2.9 | 1.2 |
| 311.3 | A | 0.8 | 0.1 | 0.5 | 0.2 | 1.2 | 0.3 |
| 314.0 | A | 1.0 | 0.9 | 2.3 | 3.8 | 1.8 | 2.1 |
| 315.8 | A | 0.2 | 0.1 | 0.0 | 0.1 | 0.3 | 0.1 |
| 322.2 | A | 2.0 | 10.7 | 8.9 | 7.7 | 15.7 | 5.0 |
| 325.8 | A | 3.6 | 7.1 | 17.8 | 1.6 | 20.5 | 6.0 |
| 330.5 | A | 0.4 | 0.3 | 0.0 | 0.0 | 1.7 | 0.9 |
| 333.9 | A | 29.3 | 34.9 | 0.4 | 47.4 | 15.8 | 3.8 |
| 348.2 | A | 0.1 | 0.6 | 0.2 | 0.9 | 0.1 | 0.1 |
| 349.2 | A | 0.3 | 0.1 | 0.0 | 0.2 | 0.1 | 0.0 |
| 352.9 | A | 0.5 | 0.0 | 0.0 | 0.2 | 0.3 | 0.1 |
| 355.2 | A | 0.1 | 0.2 | 0.0 | 0.1 | 0.0 | 0.0 |
| 382.5 | A | 0.0 | 0.3 | 0.2 | 0.2 | 0.0 | 0.0 |
| 383.2 | A | 0.1 | 0.2 | 0.7 | 0.2 | 0.1 | 0.0 |
| 384.3 | A | 0.5 | 0.0 | 0.1 | 0.0 | 0.2 | 0.0 |
| 385.1 | A | 0.0 | 0.0 | 0.3 | 0.2 | 0.1 | 0.0 |
| 398.2 | A | 0.0 | 0.0 | 0.2 | 0.0 | 0.1 | 0.1 |
| 398.8 | A | 0.1 | 0.0 | 0.0 | 0.0 | 0.0 | 0.0 |
| 402.7 | A | 0.4 | 0.0 | 0.4 | 0.0 | 0.0 | 0.0 |
| 403.8 | A | 0.0 | 0.2 | 0.1 | 0.0 | 0.0 | 0.0 |
| 415.6 | A | 8.7 | 2.1 | 14.4 | 0.6 | 2.0 | 4.2 |
| 416.0 | A | 12.4 | 2.1 | 28.5 | 1.7 | 3.8 | 4.5 |
| 429.5 | A | 0.1 | 0.1 | 0.0 | 0.0 | 0.0 | 0.0 |
| 440.1 | A | 2.1 | 3.2 | 0.0 | 0.9 | 0.4 | 0.7 |
| 464.8 | A | 0.3 | 0.1 | 0.2 | 0.0 | 0.1 | 0.1 |
| 466.5 | A | 0.3 | 0.1 | 0.3 | 0.0 | 0.0 | 0.0 |
| 474.2 | A | 0.2 | 0.0 | 0.2 | 0.1 | 0.1 | 0.0 |
| 475.1 | A | 0.0 | 0.0 | 0.0 | 0.0 | 0.0 | 0.0 |
| 478.8 | A | 0.1 | 0.0 | 0.0 | 0.0 | 0.0 | 0.0 |
| 479.8 | A | 1.3 | 0.0 | 0.8 | 0.0 | 0.0 | 0.1 |
| 491.6 | A | 0.0 | 0.0 | 0.3 | 0.0 | 0.0 | 0.0 |
| 492.7 | A | 0.3 | 0.0 | 0.0 | 0.0 | 0.1 | 0.0 |
| 500.1 | A | 0.5 | 0.3 | 0.4 | 0.0 | 0.0 | 0.3 |
| 502.3 | A | 0.1 | 0.1 | 0.5 | 0.0 | 0.0 | 0.0 |
| 533.5 | A | 0.0 | 0.0 | 0.0 | 0.1 | 0.0 | 0.0 |
| 535.6 | A | 0.1 | 0.1 | 2.1 | 0.6 | 1.4 | 0.2 |
| 537.0 | A | 0.2 | 0.6 | 2.8 | 1.3 | 3.2 | 0.0 |
| 548.6 | A | 4.4 | 3.9 | 0.0 | 1.2 | 0.3 | 0.9 |
| 556.9 | A | 0.1 | 0.0 | 0.0 | 0.0 | 0.0 | 0.0 |
| 558.6 | A | 1.1 | 1.1 | 0.0 | 1.1 | 0.5 | 0.2 |
| 566.1 | A | 0.0 | 0.3 | 0.0 | 0.1 | 0.1 | 0.0 |
| 566.7 | A | 0.2 | 0.0 | 0.1 | 0.1 | 0.0 | 0.0 |
| 567.8 | A | 0.0 | 0.0 | 0.0 | 0.0 | 0.0 | 0.0 |
| 569.2 | A | 0.2 | 0.4 | 0.4 | 0.0 | 0.0 | 0.0 |
| 588.7 | A | 0.0 | 0.1 | 0.2 | 0.0 | 0.0 | 0.0 |
| 589.6 | A | 0.0 | 0.0 | 0.4 | 0.0 | 0.1 | 0.0 |
| 591.7 | A | 0.1 | 0.7 | 0.7 | 0.0 | 0.0 | 0.1 |
| 592.3 | A | 0.0 | 0.9 | 0.5 | 0.0 | 0.0 | 0.0 |
| 640.3 | A | 80.7 | 71.8 | 50.0 | 0.1 | 0.8 | 0.1 |
| 641.2 | A | 80.3 | 82.6 | 91.2 | 0.7 | 0.8 | 0.1 |
| 678.3 | A | 0.1 | 0.1 | 0.3 | 0.0 | 0.1 | 0.0 |
| 679.1 | A | 0.2 | 3.8 | 0.2 | 0.4 | 0.2 | 0.0 |
| 682.0 | A | 0.0 | 0.3 | 0.0 | 0.5 | 0.1 | 0.0 |
| 682.4 | A | 0.0 | 5.0 | 1.1 | 0.4 | 0.4 | 0.4 |
| 755.0 | A | 0.1 | 0.0 | 1.0 | 0.0 | 0.0 | 0.0 |
| 756.0 | A | 3.1 | 0.0 | 0.0 | 0.3 | 0.3 | 0.1 |
| 757.5 | A | 1.7 | 0.6 | 3.2 | 0.0 | 0.0 | 0.0 |
| 758.6 | A | 0.2 | 0.0 | 0.1 | 0.0 | 0.1 | 0.0 |
| 791.1 | A | 0.0 | 0.0 | 0.1 | 0.3 | 0.3 | 0.1 |
| 795.8 | A | 3.7 | 4.3 | 0.0 | 3.5 | 1.3 | 0.6 |
| 851.8 | A | 1.2 | 0.3 | 1.2 | 0.1 | 0.2 | 0.5 |
| 858.2 | A | 1.3 | 0.0 | 0.7 | 0.1 | 0.2 | 0.2 |
| 908.9 | A | 0.2 | 0.0 | 0.2 | 0.0 | 0.0 | 0.0 |
| 910.1 | A | 0.2 | 0.0 | 0.1 | 0.3 | 0.1 | 0.1 |
| 918.2 | A | 0.2 | 0.1 | 0.1 | 0.0 | 0.5 | 0.2 |
| 922.9 | A | 0.4 | 1.6 | 0.2 | 0.3 | 0.2 | 0.0 |
| 962.1 | A | 0.2 | 0.0 | 0.0 | 0.0 | 0.1 | 0.2 |
| 962.9 | A | 0.3 | 0.0 | 0.0 | 0.0 | 0.0 | 0.0 |
| 967.2 | A | 1.5 | 0.0 | 0.2 | 0.0 | 0.0 | 0.0 |
| 971.4 | A | 0.3 | 0.3 | 0.1 | 0.0 | 0.1 | 0.1 |
| 980.4 | A | 0.0 | 0.1 | 0.2 | 0.1 | 0.0 | 0.1 |
| 995.5 | A | 2.0 | 1.7 | 0.1 | 0.5 | 0.4 | 0.3 |
| 1067.1 | A | 1.0 | 3.0 | 6.4 | 0.1 | 1.1 | 1.4 |
| 1084.9 | A | 1.4 | 1.3 | 0.1 | 0.4 | 0.1 | 2.1 |
| 1087.0 | A | 0.8 | 0.0 | 0.2 | 0.1 | 0.0 | 0.0 |
| 1091.6 | A | 9.5 | 3.5 | 0.5 | 0.1 | 0.0 | 1.3 |
| 1093.8 | A | 0.0 | 0.0 | 0.0 | 0.4 | 0.6 | 0.2 |
| 1102.3 | A | 16.7 | 15.3 | 0.0 | 6.1 | 3.3 | 1.6 |
| 1116.9 | A | 1.8 | 0.4 | 2.9 | 0.6 | 0.7 | 0.1 |
| 1120.8 | A | 2.2 | 0.4 | 7.5 | 0.8 | 0.1 | 0.1 |
| 1123.0 | A | 0.2 | 0.8 | 1.1 | 0.1 | 0.0 | 0.0 |
| 1123.7 | A | 6.3 | 0.1 | 3.7 | 0.7 | 0.7 | 0.0 |
| 1137.1 | A | 98.4 | 100.0 | 97.7 | 0.0 | 0.0 | 2.0 |
| 1142.2 | A | 71.5 | 60.2 | 94.1 | 0.1 | 0.0 | 0.0 |
| 1242.2 | A | 2.1 | 1.0 | 2.8 | 1.4 | 4.7 | 0.1 |
| 1249.9 | A | 0.4 | 0.6 | 0.1 | 1.7 | 0.8 | 0.1 |
| 1253.1 | A | 3.2 | 3.8 | 7.9 | 0.8 | 2.5 | 0.5 |
| 1256.1 | A | 0.0 | 3.0 | 2.0 | 7.9 | 0.6 | 1.4 |
| 1257.1 | A | 0.2 | 0.0 | 0.8 | 0.0 | 0.3 | 4.1 |
| 1260.1 | A | 0.0 | 1.2 | 0.1 | 1.1 | 0.2 | 0.5 |
| 1264.6 | A | 0.3 | 0.2 | 1.7 | 0.0 | 0.0 | 0.9 |
| 1269.3 | A | 0.3 | 0.0 | 0.4 | 0.6 | 1.0 | 0.8 |
| 1270.6 | A | 0.3 | 1.1 | 0.2 | 4.8 | 0.9 | 0.3 |
| 1273.5 | A | 0.3 | 0.8 | 0.0 | 0.4 | 2.5 | 0.3 |
| 1273.8 | A | 0.2 | 0.0 | 0.7 | 1.4 | 0.6 | 0.2 |
| 1280.5 | A | 0.8 | 0.6 | 0.5 | 0.8 | 0.3 | 0.0 |

The polar modes' values are for transverse waves, and a geometry that makes a longitudinal or an oblique wave would shift them.

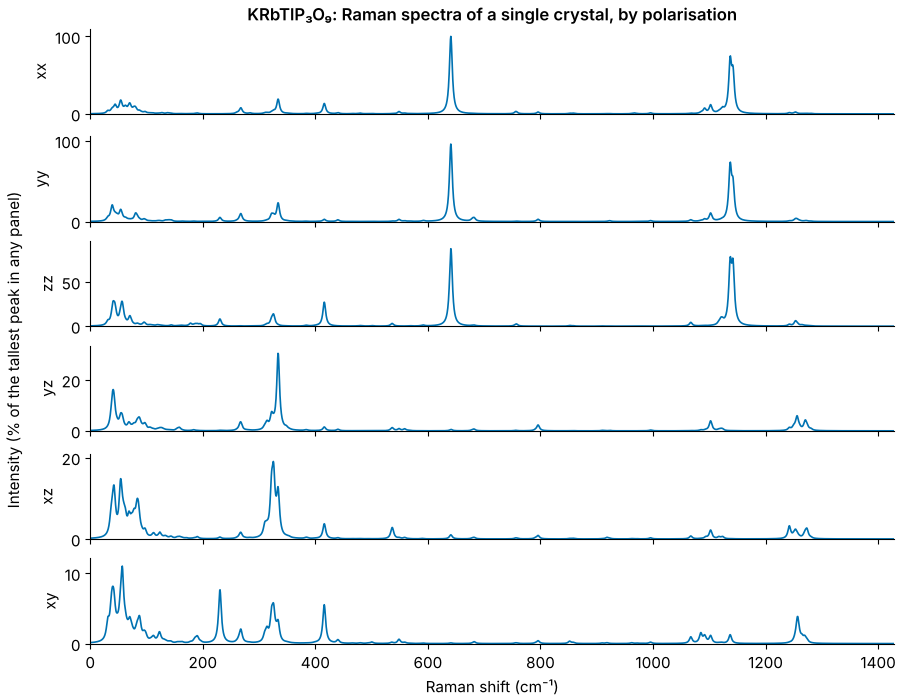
The Raman spectra of a single crystal of ordering F1-2576 (P1) at 532 nm and 300 K, with resonance left out. Each panel's two letters are the Cartesian axes along which the incoming and the scattered light are polarised, and each has its own scale. Lines are drawn 6 cm⁻¹ wide.
